# Carrier masses: TiXeO3, polymorph S7

The bands are VASP's, in r²SCAN, with a Hubbard U where the polymorph has one.

The nominal charges in TiXeO3 are Ti +4, Xe +2 and O -2.

## Carrier masses of TiXeO3 (S7)

The values are those of state S7, which stands for the polymorph.

### The bands

The cell, in Å, is the one relaxed in r²SCAN+rVV10, with 60 atoms. Tensors below are in its Cartesian frame, directions in square brackets are the nearest short multiples of its vectors, within 8°, and k-points are fractions of its reciprocal vectors.

```
    7.4197     0.0011     0.0028
    0.0039     8.9718     0.0059
    1.6256     0.8430    20.6032
```

The density was found in r²SCAN without spin–orbit coupling, in VASP, with plane waves to 500 eV on a 4×3×2 mesh. rVV10, which serves the forces, is left out. No Hubbard term is added. The moments were started parallel, which needn't be the lowest order, and the cell ended with 12.0 μB. That state is kept at every temperature. That parts the two spins' edges by 579 meV for holes and 0 meV for electrons. Once heat disorders the moments both spins would count alike, which can double a band's effective density of states and add up to (k/e) ln 2 to the size of its Seebeck coefficient.

VASP printed these iterations, with the energy, its change and the residuals:

```
       N       E                     dE             d eps       ncg     rms          rms(c)
DAV:   1     0.691191488201E+04    0.69119E+04   -0.19921E+05 18930   0.143E+03
DAV:   2     0.583761133269E+03   -0.63282E+04   -0.59774E+04 26460   0.719E+02
DAV:   3    -0.913344819915E+03   -0.14971E+04   -0.14510E+04 31395   0.471E+02
DAV:   4    -0.108191776193E+04   -0.16857E+03   -0.16253E+03 31455   0.191E+02
DAV:   5    -0.109924760723E+04   -0.17330E+02   -0.16937E+02 32250   0.556E+01
DAV:   6    -0.110164063617E+04   -0.23930E+01   -0.23426E+01 31515   0.187E+01    0.618E+01
DAV:   7    -0.829509784659E+03    0.27213E+03   -0.84451E+01 30165   0.510E+01    0.366E+01
DAV:   8    -0.812324196176E+03    0.17186E+02   -0.27199E+02 31740   0.649E+01    0.374E+01
DAV:   9    -0.805870602281E+03    0.64536E+01   -0.80283E+01 31155   0.660E+01    0.140E+01
DAV:  10    -0.810342407886E+03   -0.44718E+01   -0.22472E+01 31905   0.159E+01    0.186E+01
DAV:  11    -0.802526223673E+03    0.78162E+01   -0.12227E+01 31890   0.204E+01    0.480E+00
DAV:  12    -0.802584488887E+03   -0.58265E-01   -0.35446E+00 32250   0.809E+00    0.291E+00
DAV:  13    -0.802607049749E+03   -0.22561E-01   -0.33330E-01 30795   0.302E+00    0.155E+00
DAV:  14    -0.802586537514E+03    0.20512E-01   -0.75002E-02 32100   0.139E+00    0.699E-01
DAV:  15    -0.802570942064E+03    0.15595E-01   -0.52674E-02 31710   0.120E+00    0.364E-01
DAV:  16    -0.802570890601E+03    0.51462E-04   -0.15743E-02 29520   0.575E-01    0.452E-01
DAV:  17    -0.802563001234E+03    0.78894E-02   -0.73652E-03 32580   0.684E-01    0.153E-01
DAV:  18    -0.802559125450E+03    0.38758E-02   -0.54241E-03 27825   0.260E-01    0.127E-01
DAV:  19    -0.802557745801E+03    0.13796E-02   -0.26707E-03 23880   0.225E-01    0.115E-01
DAV:  20    -0.802556828848E+03    0.91695E-03   -0.14989E-03 24405   0.148E-01    0.833E-02
DAV:  21    -0.802556426819E+03    0.40203E-03   -0.13923E-03 23775   0.167E-01    0.357E-02
DAV:  22    -0.802556316163E+03    0.11066E-03   -0.19834E-04 13200   0.857E-02    0.199E-02
DAV:  23    -0.802556224993E+03    0.91170E-04   -0.11081E-04 11550   0.717E-02    0.166E-02
DAV:  24    -0.802556150073E+03    0.74920E-04   -0.26381E-04 13140   0.757E-02    0.110E-02
DAV:  25    -0.802556130028E+03    0.20046E-04   -0.96241E-05 11985   0.585E-02    0.139E-02
DAV:  26    -0.802556126695E+03    0.33324E-05   -0.14151E-04 12330   0.695E-02    0.926E-03
DAV:  27    -0.802556133457E+03   -0.67620E-05   -0.84415E-05 11250   0.471E-02
   1 F= -.80255613E+03 E0= -.80255613E+03  d E =-.524448E-49  mag=    11.9996
```

Transport needs the bands' slopes within a few kT of each edge, which a uniform mesh smooths over where a valley is narrow. So the levels were found on a 6×6×2 mesh, and its spacing was then halved at some of the places where a band bends sharply near an edge, the sharpest first. That gave 66 distinct k-points, 40 of them on the uniform mesh. 56 valence and 60 conduction levels come within 1.2 eV of the edges, and BoltzTraP2 fitted each by a Fourier series that reaches 99 Å in real space. The density, the levels and the fit took 17144 s on 60 CPUs (AMD EPYC).

These are the levels in eV that VASP returned at those k-points, beginning with the nearest to either edge. V1 is the highest valence level and C1 the lowest conduction level.

| k | V3 | V2 | V1 | C1 | C2 | C3 |
| --- | --- | --- | --- | --- | --- | --- |
| (0, 0, 0) | −1.1648 | −1.1473 | −1.1168 | 1.1450 | 1.1450 | 1.3557 |
| (0, 0, 0.5) | −1.1648 | −1.1474 | −1.1168 | 1.1449 | 1.1450 | 1.3558 |
| (0, 0, 0.25) | −1.1648 | −1.1473 | −1.1168 | 1.1449 | 1.1450 | 1.3558 |
| (0, 0.083, 0) | −1.1657 | −1.1467 | −1.1168 | 1.1471 | 1.1471 | 1.2982 |
| (0, 0.083, 0.5) | −1.1657 | −1.1467 | −1.1168 | 1.1471 | 1.1471 | 1.2982 |
| (0, 0.167, 0) | −1.1681 | −1.1448 | −1.1169 | 1.1536 | 1.1537 | 1.2465 |
| (0, 0.167, 0.5) | −1.1682 | −1.1448 | −1.1169 | 1.1537 | 1.1537 | 1.2465 |
| (0, 0.083, 0.25) | −1.1657 | −1.1467 | −1.1169 | 1.1471 | 1.1471 | 1.2983 |
| (0, 0.083, −0.25) | −1.1657 | −1.1467 | −1.1169 | 1.1471 | 1.1471 | 1.2983 |
| (0, 0.333, 0) | −1.1765 | −1.1396 | −1.1172 | 1.1752 | 1.1752 | 1.1762 |
| (0, 0.333, 0.5) | −1.1765 | −1.1396 | −1.1173 | 1.1751 | 1.1751 | 1.1762 |
| (0, 0.5, 0) | −1.1814 | −1.1370 | −1.1174 | 1.1521 | 1.1521 | 1.1532 |
| (0, 0.417, 0) | −1.1801 | −1.1377 | −1.1174 | 1.1577 | 1.1578 | 1.1589 |
| (0, 0.417, 0.25) | −1.1801 | −1.1377 | −1.1174 | 1.1577 | 1.1577 | 1.1588 |
| (0, 0.417, 0.5) | −1.1802 | −1.1377 | −1.1174 | 1.1576 | 1.1576 | 1.1588 |
| (0, 0.417, −0.25) | −1.1801 | −1.1377 | −1.1174 | 1.1577 | 1.1577 | 1.1588 |
| (0, 0.5, 0.25) | −1.1814 | −1.1369 | −1.1174 | 1.1520 | 1.1520 | 1.1532 |
| (0, 0.5, 0.5) | −1.1815 | −1.1370 | −1.1175 | 1.1520 | 1.1520 | 1.1532 |
| (0.083, −0.417, 0.25) | −1.1797 | −1.1391 | −1.1180 | 1.1652 | 1.1652 | 1.1657 |
| (0.083, −0.417, −0.25) | −1.1797 | −1.1392 | −1.1180 | 1.1652 | 1.1652 | 1.1657 |
| (0.083, −0.083, 0.5) | −1.1657 | −1.1470 | −1.1182 | 1.1742 | 1.1742 | 1.3004 |
| (0.083, −0.083, 0) | −1.1657 | −1.1470 | −1.1183 | 1.1742 | 1.1742 | 1.3004 |
| (0.083, 0.5, 0) | −1.1813 | −1.1377 | −1.1184 | 1.1594 | 1.1594 | 1.1605 |
| (0.083, 0.5, 0.25) | −1.1813 | −1.1377 | −1.1184 | 1.1593 | 1.1593 | 1.1604 |
| (0.083, 0.5, 0.5) | −1.1813 | −1.1376 | −1.1184 | 1.1593 | 1.1593 | 1.1604 |
| (0.083, 0.5, −0.25) | −1.1813 | −1.1377 | −1.1184 | 1.1592 | 1.1592 | 1.1605 |
| (0.083, 0, 0.5) | −1.1649 | −1.1469 | −1.1185 | 1.1725 | 1.1726 | 1.3565 |
| (0.083, 0, 0) | −1.1649 | −1.1469 | −1.1186 | 1.1725 | 1.1725 | 1.3565 |
| (0.083, 0, 0.25) | −1.1649 | −1.1469 | −1.1186 | 1.1725 | 1.1726 | 1.3565 |
| (0.083, 0, −0.25) | −1.1649 | −1.1469 | −1.1186 | 1.1725 | 1.1725 | 1.3565 |
| (0.083, 0.417, 0) | −1.1805 | −1.1374 | −1.1188 | 1.1645 | 1.1645 | 1.1665 |
| (0.083, 0.083, 0.25) | −1.1659 | −1.1455 | −1.1189 | 1.1742 | 1.1742 | 1.3009 |
| (0.083, 0.083, −0.25) | −1.1658 | −1.1456 | −1.1189 | 1.1742 | 1.1742 | 1.3010 |
| (0.083, 0.417, 0.5) | −1.1806 | −1.1374 | −1.1189 | 1.1644 | 1.1644 | 1.1664 |
| (0.167, −0.333, 0) | −1.1760 | −1.1435 | −1.1203 | 1.2034 | 1.2034 | 1.2046 |
| (0.167, −0.333, 0.5) | −1.1760 | −1.1435 | −1.1203 | 1.2033 | 1.2033 | 1.2046 |
| (0.167, 0.5, 0) | −1.1812 | −1.1397 | −1.1206 | 1.1824 | 1.1824 | 1.1835 |
| (0.167, 0.5, 0.5) | −1.1812 | −1.1398 | −1.1207 | 1.1824 | 1.1824 | 1.1836 |
| (0.167, −0.167, 0) | −1.1680 | −1.1465 | −1.1215 | 1.2530 | 1.2530 | 1.2665 |
| (0.167, −0.167, 0.5) | −1.1680 | −1.1465 | −1.1215 | 1.2530 | 1.2530 | 1.2665 |
| (0.167, 0.333, 0) | −1.1773 | −1.1388 | −1.1223 | 1.2023 | 1.2023 | 1.2054 |
| (0.167, 0.333, 0.5) | −1.1774 | −1.1388 | −1.1224 | 1.2023 | 1.2023 | 1.2055 |
| (0.167, 0, 0) | −1.1647 | −1.1459 | −1.1230 | 1.2512 | 1.2512 | 1.3625 |
| (0.167, 0, 0.5) | −1.1647 | −1.1459 | −1.1230 | 1.2512 | 1.2513 | 1.3625 |
| (0.167, 0.167, 0) | −1.1684 | −1.1420 | −1.1235 | 1.2531 | 1.2532 | 1.2672 |
| (0.167, 0.167, 0.5) | −1.1685 | −1.1419 | −1.1235 | 1.2531 | 1.2532 | 1.2673 |
| (0.333, 0.5, 0) | −1.1816 | −1.1458 | −1.1239 | 1.2928 | 1.2929 | 1.2940 |
| (0.333, 0.5, 0.5) | −1.1815 | −1.1458 | −1.1240 | 1.2928 | 1.2928 | 1.2939 |
| (0.5, 0.5, 0.5) | −1.1817 | −1.1487 | −1.1245 | 1.5222 | 1.5222 | 1.5226 |
| (0.5, 0.5, 0) | −1.1819 | −1.1487 | −1.1246 | 1.5221 | 1.5221 | 1.5226 |
| (0.333, −0.333, 0) | −1.1750 | −1.1480 | −1.1253 | 1.3068 | 1.3068 | 1.3105 |
| (0.333, −0.333, 0.5) | −1.1750 | −1.1480 | −1.1253 | 1.3067 | 1.3068 | 1.3104 |
| (0.333, 0.333, 0) | −1.1766 | −1.1444 | −1.1257 | 1.3057 | 1.3057 | 1.3111 |
| (0.333, 0.333, 0.5) | −1.1765 | −1.1444 | −1.1258 | 1.3057 | 1.3057 | 1.3112 |
| (0.5, 0.333, 0) | −1.1751 | −1.1493 | −1.1262 | 1.4788 | 1.4789 | 1.4800 |
| (0.5, 0.333, 0.5) | −1.1749 | −1.1491 | −1.1262 | 1.4789 | 1.4789 | 1.4800 |
| (0.333, −0.167, 0) | −1.1662 | −1.1489 | −1.1285 | 1.3526 | 1.3527 | 1.3533 |
| (0.333, −0.167, 0.5) | −1.1661 | −1.1489 | −1.1285 | 1.3526 | 1.3527 | 1.3534 |
| (0.333, 0.167, 0.5) | −1.1669 | −1.1450 | −1.1291 | 1.3520 | 1.3520 | 1.3535 |
| (0.333, 0.167, 0) | −1.1669 | −1.1451 | −1.1292 | 1.3520 | 1.3520 | 1.3535 |
| (0.5, 0.167, 0.5) | −1.1655 | −1.1503 | −1.1295 | 1.4787 | 1.4787 | 1.4802 |
| (0.5, 0.167, 0) | −1.1655 | −1.1503 | −1.1296 | 1.4787 | 1.4787 | 1.4802 |
| (0.333, 0, 0) | −1.1628 | −1.1473 | −1.1307 | 1.4061 | 1.4061 | 1.4069 |
| (0.333, 0, 0.5) | −1.1627 | −1.1472 | −1.1307 | 1.4061 | 1.4061 | 1.4069 |
| (0.5, 0, 0.5) | −1.1621 | −1.1502 | −1.1314 | 1.5090 | 1.5090 | 1.5118 |
| (0.5, 0, 0) | −1.1621 | −1.1503 | −1.1315 | 1.5090 | 1.5090 | 1.5119 |

BoltzTraP2 returned −1.1168 eV for the valence band's top and 1.1448 eV for the conduction band's bottom. Their difference is a gap of 2.262 eV, against 2.232 eV in the run that relaxed the cell, which had rVV10 and other settings. The gap is left as it is, with no hybrid's correction.

A series can swing between its points, so 28 further k-points beside the edges were calculated and kept out of the fit:

| k | V1 calculated | V1 fitted | C1 calculated | C1 fitted |
| --- | --- | --- | --- | --- |
| (−0.012, −0.007, 0.014) | −1.1168 | −1.1168 | 1.1455 | 1.1456 |
| (−0.009, 0.019, −0.079) | −1.1168 | −1.1168 | 1.1454 | 1.1453 |
| (0.032, −0.047, −0.048) | −1.1170 | −1.1170 | 1.1497 | 1.1490 |
| (0.059, 0.038, −0.205) | −1.1178 | −1.1178 | 1.1592 | 1.1582 |
| (−0.012, −0.007, −0.485) | −1.1168 | −1.1168 | 1.1455 | 1.1455 |
| (−0.009, 0.019, 0.421) | −1.1168 | −1.1168 | 1.1453 | 1.1453 |
| (0.032, −0.047, 0.452) | −1.1170 | −1.1170 | 1.1496 | 1.1489 |
| (0.059, 0.038, 0.296) | −1.1178 | −1.1178 | 1.1592 | 1.1582 |
| (−0.012, 0.159, 0.014) | −1.1169 | −1.1168 | 1.1534 | 1.1531 |
| (−0.009, 0.185, −0.079) | −1.1169 | −1.1169 | 1.1561 | 1.1581 |
| (0.032, 0.12, −0.048) | −1.1173 | −1.1173 | 1.1533 | 1.1538 |
| (0.059, 0.205, −0.205) | −1.1183 | −1.1184 | 1.1708 | 1.1765 |
| (−0.012, 0.159, −0.485) | −1.1169 | −1.1168 | 1.1534 | 1.1532 |
| (−0.009, 0.185, 0.421) | −1.1169 | −1.1169 | 1.1561 | 1.1582 |
| (0.032, 0.12, 0.452) | −1.1173 | −1.1173 | 1.1533 | 1.1539 |
| (0.059, 0.205, 0.296) | −1.1182 | −1.1184 | 1.1709 | 1.1765 |
| (−0.012, 0.326, 0.014) | −1.1172 | −1.1171 | 1.1774 | 1.1762 |
| (−0.009, 0.352, −0.079) | −1.1172 | −1.1172 | 1.1702 | 1.1711 |
| (0.032, 0.286, −0.048) | −1.1177 | −1.1176 | 1.1757 | 1.1778 |
| (0.059, 0.371, −0.205) | −1.1183 | −1.1184 | 1.1687 | 1.1694 |
| (−0.012, 0.493, 0.014) | −1.1175 | −1.1174 | 1.1523 | 1.1522 |
| (−0.009, −0.481, −0.079) | −1.1175 | −1.1174 | 1.1524 | 1.1523 |
| (0.032, 0.453, −0.048) | −1.1177 | −1.1177 | 1.1548 | 1.1542 |
| (0.059, −0.462, −0.205) | −1.1178 | −1.1178 | 1.1569 | 1.1566 |
| (−0.012, 0.493, −0.485) | −1.1175 | −1.1175 | 1.1521 | 1.1521 |
| (−0.009, −0.481, 0.421) | −1.1175 | −1.1175 | 1.1524 | 1.1522 |
| (0.032, 0.453, 0.452) | −1.1177 | −1.1177 | 1.1547 | 1.1541 |
| (0.059, −0.462, 0.296) | −1.1178 | −1.1178 | 1.1569 | 1.1566 |

Over all the bands, weighted by how near each level is to its edge, the root mean square miss is 2.6 meV. The series doesn't overshoot the calculated edges.

### Valleys and band edges

A valley is a minimum of a band's distance from the gap. Minima with a barrier of under 15 meV between them count as one valley, which is placed at a point of symmetry if it holds one, and its depth is that of its lowest point. These lie within 0.3 eV of their edge. Copies are those that symmetry makes, less any that are joined in that way, and more copies or bands hold more carriers at the same energy. Each band here holds one electron to a cell, since the two spins are counted apart.

| Carriers | k | Depth (eV) | Copies | Bands |
| --- | --- | --- | --- | --- |
| holes | (0, 0, 0) | 0.000 | 1 | 1 |
| holes | (0, 0.5, 0) | 0.020 | 1 | 1 |
| holes | (0.5, 0, 0) | 0.045 | 1 | 1 |
| holes | (0, 0.5, 0) | 0.069 | 1 | 4 |
| holes | (0, 0.5, 0.5) | 0.131 | 1 | 1 |
| holes | (0, 0.5, 0) | 0.154 | 1 | 1 |
| holes | (0, 0.5, 0) | 0.190 | 1 | 1 |
| holes | (0, 0.5, 0) | 0.207 | 1 | 1 |
| holes | (0.5, 0.5, 0.5) | 0.231 | 1 | 1 |
| electrons | (0, 0, 0.5) | 0.000 | 1 | 1 |
| electrons | (0, 0, 0) | 0.000 | 1 | 1 |
| electrons | (0, 0.5, 0.5) | 0.007 | 1 | 4 |
| electrons | (0, −0.333, −0.292) | 0.037 | 2 | 2 |
| electrons | (0, 0.5, 0.5) | 0.098 | 1 | 1 |
| electrons | (0, 0, 0.5) | 0.212 | 1 | 3 |

The highest valence band is 0.01 eV wide among the calculated points, and the lowest conduction band 0.38 eV.

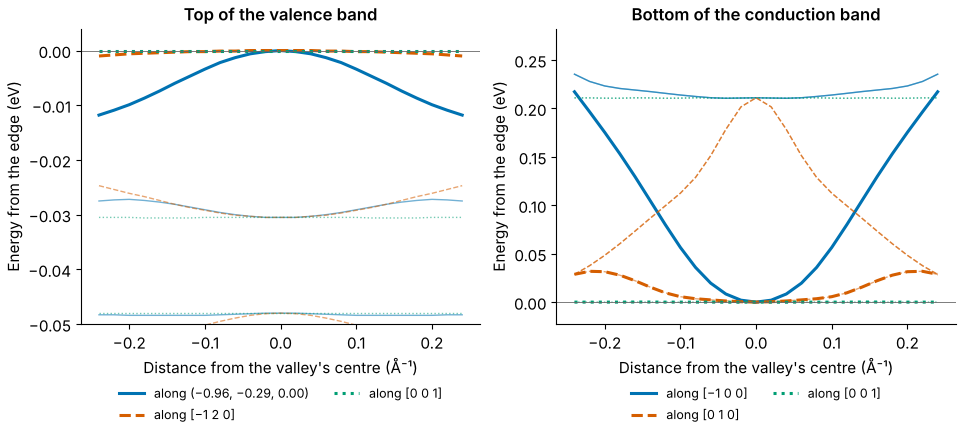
The interpolated bands of TiXeO3 (S7) near each edge, in r²SCAN, along the three principal axes of that side's conductivity. Thick lines are the band at the edge, and thin ones any of the next three that come into view. The two panels have their own scales.

The band at the holes' edge, in eV from that edge, through k = (0, 0, 0):

| Distance (Å⁻¹) | Along (−0.96, −0.29, 0.00) | Along [−1 2 0] | Along [0 0 1] |
| --- | --- | --- | --- |
| −0.24 | −0.0118 | −0.0010 | 0.0000 |
| −0.22 | −0.0109 | −0.0008 | 0.0000 |
| −0.20 | −0.0099 | −0.0006 | 0.0000 |
| −0.18 | −0.0087 | −0.0005 | 0.0000 |
| −0.16 | −0.0074 | −0.0004 | 0.0000 |
| −0.14 | −0.0060 | −0.0003 | 0.0000 |
| −0.12 | −0.0047 | −0.0002 | 0.0000 |
| −0.10 | −0.0034 | −0.0002 | 0.0000 |
| −0.08 | −0.0022 | −0.0001 | 0.0000 |
| −0.06 | −0.0013 | −0.0001 | 0.0000 |
| −0.04 | −0.0006 | 0.0000 | 0.0000 |
| −0.02 | −0.0002 | 0.0000 | 0.0000 |
| 0.00 | 0.0000 | 0.0000 | 0.0000 |
| 0.02 | −0.0002 | 0.0000 | 0.0000 |
| 0.04 | −0.0006 | 0.0000 | 0.0000 |
| 0.06 | −0.0013 | −0.0001 | 0.0000 |
| 0.08 | −0.0022 | −0.0001 | 0.0000 |
| 0.10 | −0.0034 | −0.0002 | 0.0000 |
| 0.12 | −0.0047 | −0.0002 | 0.0000 |
| 0.14 | −0.0060 | −0.0003 | 0.0000 |
| 0.16 | −0.0074 | −0.0004 | 0.0000 |
| 0.18 | −0.0087 | −0.0005 | 0.0000 |
| 0.20 | −0.0099 | −0.0006 | 0.0000 |
| 0.22 | −0.0109 | −0.0008 | 0.0000 |
| 0.24 | −0.0118 | −0.0010 | 0.0000 |

Its rise is its mean move away from the gap at ±0.04 Å⁻¹, and a parabola has m/mₑ = 3.81 eV Å² × k² over that rise. These masses are the fitted series' at this one point, and the next section's average over all the warm carriers. A rise that is smaller than the fit's miss of 2.6 meV gives only a rough one.

| Along | Rise (meV) | Mass (mₑ) |
| --- | --- | --- |
| (−0.96, −0.29, 0.00) | 0.60 | 10 |
| [−1 2 0] | 0.00 | flat |
| [0 0 1] | 0.00 | flat |

The band at the electrons' edge, in eV from that edge, through k = (0, 0, 0.5):

| Distance (Å⁻¹) | Along [−1 0 0] | Along [0 1 0] | Along [0 0 1] |
| --- | --- | --- | --- |
| −0.24 | 0.2172 | 0.0288 | 0.0001 |
| −0.22 | 0.1965 | 0.0319 | 0.0001 |
| −0.20 | 0.1753 | 0.0315 | 0.0001 |
| −0.18 | 0.1531 | 0.0279 | 0.0001 |
| −0.16 | 0.1296 | 0.0222 | 0.0002 |
| −0.14 | 0.1049 | 0.0156 | 0.0002 |
| −0.12 | 0.0801 | 0.0097 | 0.0001 |
| −0.10 | 0.0565 | 0.0057 | 0.0001 |
| −0.08 | 0.0359 | 0.0036 | 0.0001 |
| −0.06 | 0.0197 | 0.0024 | 0.0001 |
| −0.04 | 0.0085 | 0.0013 | 0.0000 |
| −0.02 | 0.0021 | 0.0005 | 0.0000 |
| 0.00 | 0.0001 | 0.0001 | 0.0001 |
| 0.02 | 0.0021 | 0.0005 | 0.0000 |
| 0.04 | 0.0085 | 0.0013 | 0.0000 |
| 0.06 | 0.0197 | 0.0024 | 0.0001 |
| 0.08 | 0.0359 | 0.0036 | 0.0001 |
| 0.10 | 0.0565 | 0.0057 | 0.0001 |
| 0.12 | 0.0801 | 0.0097 | 0.0001 |
| 0.14 | 0.1049 | 0.0156 | 0.0002 |
| 0.16 | 0.1296 | 0.0222 | 0.0002 |
| 0.18 | 0.1531 | 0.0279 | 0.0001 |
| 0.20 | 0.1753 | 0.0315 | 0.0001 |
| 0.22 | 0.1965 | 0.0319 | 0.0001 |
| 0.24 | 0.2172 | 0.0288 | 0.0001 |

Its rises and masses are found in the same way. A rise that is smaller than the fit's miss gives only a rough mass.

| Along | Rise (meV) | Mass (mₑ) |
| --- | --- | --- |
| [−1 0 0] | 8.40 | 0.73 |
| [0 1 0] | 1.20 | 5.1 |
| [0 0 1] | −0.10 | flat |

### Effective masses

The mass that counts for conduction averages over every valley and band that the carriers occupy. With one time τ between collisions, σ = ne²τ/m, so the calculated σ/τ and n give the tensor 1/m without any knowledge of τ.

For holes at 300 K, BoltzTraP2 returned these densities and conductivities, with σ/τ in 10¹⁶ S/(m s):

| Fermi level into the band (eV) | Holes per cm³ | xx | xy | xz | yy | yz | zz |
| --- | --- | --- | --- | --- | --- | --- | --- |
| −0.290 | 1.33×10¹⁶ | 0.0002 | 0.0000 | 0.0000 | 0.0001 | 0.0000 | 0.0000 |
| −0.270 | 2.88×10¹⁶ | 0.0004 | 0.0000 | 0.0000 | 0.0003 | 0.0000 | 0.0000 |
| −0.250 | 6.24×10¹⁶ | 0.0008 | 0.0001 | 0.0000 | 0.0006 | 0.0000 | 0.0000 |
| −0.230 | 1.35×10¹⁷ | 0.0018 | 0.0002 | 0.0000 | 0.0012 | 0.0000 | 0.0000 |
| −0.210 | 2.93×10¹⁷ | 0.0039 | 0.0004 | 0.0000 | 0.0026 | 0.0000 | 0.0000 |
| −0.190 | 6.35×10¹⁷ | 0.0085 | 0.0009 | 0.0000 | 0.0057 | 0.0000 | 0.0000 |
| −0.170 | 1.38×10¹⁸ | 0.0185 | 0.0020 | 0.0000 | 0.0124 | 0.0000 | 0.0000 |
| −0.150 | 2.98×10¹⁸ | 0.0400 | 0.0044 | 0.0000 | 0.0269 | 0.0000 | 0.0000 |
| −0.130 | 6.45×10¹⁸ | 0.0863 | 0.0095 | 0.0000 | 0.0581 | 0.0000 | 0.0000 |
| −0.110 | 1.39×10¹⁹ | 0.1853 | 0.0205 | 0.0001 | 0.1255 | 0.0001 | 0.0001 |
| −0.090 | 2.99×10¹⁹ | 0.3937 | 0.0437 | 0.0002 | 0.2696 | 0.0002 | 0.0001 |
| −0.070 | 6.36×10¹⁹ | 0.8176 | 0.0914 | 0.0004 | 0.5733 | 0.0004 | 0.0003 |

Between those rows, the 1.0×10¹⁷ holes per cm³ of a net doping of 10¹⁷ have this σ/τ, in the same unit:

```
    0.001345     0.000148     0.000001
    0.000148     0.000902     0.000001
    0.000001     0.000001     0.000000
```

Dividing by ne²/mₑ = 0.2818, also in that unit, gives 1/m in 1/mₑ:

```
    0.00477     0.00053     0.00000
    0.00053     0.00320     0.00000
    0.00000     0.00000     0.00000
```

Its principal masses are over 30 along (0.96, 0.29, 0.00), over 30 along [−1 2 0] and over 30 along [0 0 1]. The conductivity mass of grains side by side is their harmonic mean, 376 mₑ, which says only that the band is flat and its carriers are localised. The Fermi level lies 0.238 eV from the edge, inside the gap, where one parabolic band of free electrons would hold 2.54×10¹⁵ per cm³. The density-of-states mass is therefore (1.00×10¹⁷/2.54×10¹⁵)^(2/3) = 11.6 mₑ.

With four different tenths of the k-points left out of the fit, though never the two at the edges, the conductivity mass is 377.2, 377.2, 378.8 and 378.2. Its largest change, 2.6 mₑ, is taken as the error from the sampling.

For electrons at 300 K, BoltzTraP2 returned these densities and conductivities, with σ/τ in 10¹⁶ S/(m s):

| Fermi level into the band (eV) | Electrons per cm³ | xx | xy | xz | yy | yz | zz |
| --- | --- | --- | --- | --- | --- | --- | --- |
| −0.262 | 1.18×10¹⁶ | 0.0238 | 0.0000 | 0.0000 | 0.0109 | 0.0000 | 0.0001 |
| −0.242 | 2.57×10¹⁶ | 0.0515 | 0.0000 | 0.0000 | 0.0236 | 0.0000 | 0.0001 |
| −0.222 | 5.56×10¹⁶ | 0.1117 | 0.0000 | 0.0000 | 0.0512 | 0.0000 | 0.0003 |
| −0.202 | 1.21×10¹⁷ | 0.2421 | 0.0001 | 0.0001 | 0.1110 | 0.0001 | 0.0006 |
| −0.182 | 2.61×10¹⁷ | 0.5246 | 0.0002 | 0.0001 | 0.2405 | 0.0001 | 0.0013 |
| −0.162 | 5.66×10¹⁷ | 1.1366 | 0.0004 | 0.0002 | 0.5210 | 0.0002 | 0.0029 |
| −0.142 | 1.23×10¹⁸ | 2.4612 | 0.0009 | 0.0005 | 1.1284 | 0.0005 | 0.0062 |
| −0.122 | 2.65×10¹⁸ | 5.3229 | 0.0019 | 0.0012 | 2.4412 | 0.0012 | 0.0135 |
| −0.102 | 5.73×10¹⁸ | 11.4815 | 0.0041 | 0.0025 | 5.2695 | 0.0025 | 0.0291 |
| −0.082 | 1.23×10¹⁹ | 24.6271 | 0.0087 | 0.0054 | 11.3204 | 0.0053 | 0.0624 |
| −0.062 | 2.62×10¹⁹ | 52.2117 | 0.0179 | 0.0114 | 24.0782 | 0.0113 | 0.1319 |
| −0.042 | 5.45×10¹⁹ | 108.1520 | 0.0356 | 0.0240 | 50.2007 | 0.0234 | 0.2719 |

Between those rows, the 1.0×10¹⁷ electrons per cm³ of a net doping of 10¹⁷ have this σ/τ, in the same unit:

```
    0.2007     0.0001     0.0000
    0.0001     0.0920     0.0000
    0.0000     0.0000     0.0005
```

Dividing by ne²/mₑ = 0.2818, also in that unit, gives 1/m in 1/mₑ:

```
    0.712     0.000     0.000
    0.000     0.326     0.000
    0.000     0.000     0.002
```

Its principal masses are 1.4 along [1 0 0], 3.1 along [0 1 0] and over 30 along [0 0 1]. The conductivity mass of grains side by side is their harmonic mean, 2.88 mₑ. The Fermi level lies 0.206 eV from the edge, inside the gap, where one parabolic band of free electrons would hold 8.54×10¹⁵ per cm³. The density-of-states mass is therefore (1.00×10¹⁷/8.54×10¹⁵)^(2/3) = 5.15 mₑ.

With four different tenths of the k-points left out of the fit, though never the two at the edges, the conductivity mass is 2.908, 2.909, 2.961 and 2.870. Its largest change, 0.078 mₑ, is taken as the error from the sampling. BoltzTraP2's four fits and sums, for both carriers, took 15 s on 4 CPUs (AMD EPYC).

Hotter carriers reach further from the edge, where a band is no longer a parabola and other valleys begin:

| Carriers | T (K) | Lightest | Middle | Heaviest | Conductivity mass | Density-of-states mass |
| --- | --- | --- | --- | --- | --- | --- |
| holes | 300 | over 30 | over 30 | over 30 | over 30 | 11.6 |
| holes | 600 | over 30 | over 30 | over 30 | over 30 | 8.97 |
| holes | 900 | over 30 | over 30 | over 30 | over 30 | 7.62 |
| electrons | 300 | 1.40 | 3.06 | over 30 | 2.88 | 5.15 |
| electrons | 600 | 1.52 | 2.99 | over 30 | 3.01 | 4.41 |
| electrons | 900 | 1.68 | 3.19 | over 30 | 3.30 | 4.00 |

### The undoped crystal

A band holds carriers as N = 2(m kT/2πħ²)^(3/2) levels at its edge would, with m the density-of-states mass above. Heat then excites nᵢ = √(N_c N_v) exp(−E_g/2kT) of each kind. The gap is 2.262 eV, as these bands have it, with no hybrid's correction, which may make nᵢ too high, and is kept at its value for atoms at rest.

| T (K) | N_c (per cm³) | N_v (per cm³) | E_g/2kT | nᵢ (per cm³) | Fermi level above the valence top (eV) |
| --- | --- | --- | --- | --- | --- |
| 300 | 2.94×10²⁰ | 9.88×10²⁰ | 43.74 | 54.3 | 1.146 |
| 600 | 6.58×10²⁰ | 1.91×10²¹ | 21.87 | 3.56×10¹¹ | 1.158 |
| 900 | 1.04×10²¹ | 2.74×10²¹ | 14.58 | 7.87×10¹⁴ | 1.168 |

### Limits

A mass's error bar is its largest change when a tenth of the k-points is left out of the fit. That covers the sampling alone, and not the functional or the model. Along [0 1 0] and [0 0 1] the electrons' mass is over 3, so their motion that way would be by hopping, and band transport's values along it aren't to be believed. The cell of S7 in which the elastic constants were calculated couldn't be matched to this one, so they aren't used, and this cell may not be a minimum in that calculation's method. The calculation of S7's vibrations gave no static permittivity, so its carriers' coupling to them isn't given. Two of the electrons' bands meet within 0.1 eV of the edge. The series rounds such a crossing, which can move the mass by more than its error bar. Any open shell's filling is the one in which the run settled, and wasn't compared with others. No Boltzmann mobility is given. Moments that heat has disordered would scatter the carriers and change their bands, which this calculation leaves out. Whether the crystal can be doped is a question for its defects.
